# The melt: density, structure, diffusion, conductivity and viscosity: K3TaNbRuO9, polymorph F1

The nominal charges in K3TaNbRuO9 are K +1, Ta +5, Nb +5, Ru +5 and O -2.

Classical molecular dynamics of the melt in a learned interatomic potential, with diffusion from mean squared displacements and viscosity from the Green–Kubo relation. A melt has no memory of a polymorph, so this holds for the composition. The box holds 480 atoms for 82 ps, so the melt cannot part into two liquids or lose a gas as a real one might, and diffusion in so small a box is somewhat too slow. The nuclei are classical, and the potential has no explicit electrons.

A box of 480 atoms was melted at 2680 K and drawn out into a cube. Copies were run at 1.05, 1.2 and 1.35 times 1610 K, from which a slab of polymorph F1 showed signs of melting beside its melt in the runs on the crystal. The melting point may lie well below that. Each settled for 12 ps and was measured for 20 ps at zero pressure, and then ran for 50 ps at its mean volume with a weak thermostat. The time step was 2 fs.

A run is left out if it swelled to over 2.5 times the volume of the crystal at rest, as when something boils off, or if its volume drifted steadily by over 6% from the first three tenths of the measured stretch to the last three. So is any run hotter than one that swelled.

| T (K) | Volume over the crystal's | Drift (%) | Kept |
| --- | --- | --- | --- |
| 1690 | 1.86 ± 0.04 | 4.8 | yes |
| 1930 | 2.02 ± 0.05 | -3.0 | yes |
| 2170 | 2.21 ± 0.02 | 2.2 | yes |

At 1690 K the volume still changed by over 3%, so the values there are rough.

## Density and heat capacity

The enthalpy is measured from the crystal at rest, whose volume is 12.24 Å³ per atom. Errors are from five blocks, and are doubled, since a melt's blocks are correlated. The density is 1.66054 × 42.414/V, where 42.414 is the mean atomic mass.

| T set (K) | T found (K) | Enthalpy (meV/atom) | V (Å³/atom) | Density (g/cm³) |
| --- | --- | --- | --- | --- |
| 1690 | 1703 | 685.3 ± 10.4 | 22.83 ± 0.49 | 3.086 ± 0.067 |
| 1930 | 1922 | 770.9 ± 9.3 | 24.72 ± 0.58 | 2.849 ± 0.066 |
| 2170 | 2140 | 849.0 ± 7.6 | 27.02 ± 0.28 | 2.607 ± 0.027 |

A melt that is still settling, or boiling, shows a drift. These are successive tenths of each measured stretch, as the enthalpy and V.

| Tenth | 1690 K | 1930 K | 2170 K |
| --- | --- | --- | --- |
| 1 | 693.4, 22.35 | 781.1, 25.25 | 861.1, 27.42 |
| 2 | 664.5, 22.30 | 771.7, 24.45 | 841.4, 26.46 |
| 3 | 659.3, 22.55 | 762.3, 24.69 | 836.8, 25.91 |
| 4 | 677.3, 22.11 | 786.9, 25.05 | 850.2, 27.59 |
| 5 | 680.7, 22.37 | 783.0, 25.93 | 865.7, 27.11 |
| 6 | 698.8, 22.94 | 778.2, 25.38 | 850.6, 26.85 |
| 7 | 694.1, 23.21 | 747.7, 24.24 | 841.4, 27.35 |
| 8 | 689.2, 23.48 | 760.3, 23.88 | 833.4, 27.78 |
| 9 | 698.7, 23.44 | 771.1, 24.01 | 858.6, 27.02 |
| 10 | 696.8, 23.51 | 766.3, 24.29 | 851.0, 26.72 |

A straight line's slope is Σ (T − T̄) y / Σ (T − T̄)², with the temperatures found, and its error is from the points' errors or their scatter, whichever is larger. With y = ln V the expansion is 36.86/95485 = 386 ± 55 × 10⁻⁶/K, and with y the enthalpy the heat capacity is 35784/95485 = 0.3748 meV/K per atom, or 4.35 ± 0.34 k.

## Structure

g(r) is the density of one element's atoms at a distance r from another's, over their mean density. It was gathered in steps of 0.05 Å, and is printed in steps of 0.1 Å from the first that isn't empty.

At 1690 K:

| r (Å) | O–O | O–K | O–Nb | O–Ru | O–Ta | K–K | K–Nb | K–Ru | K–Ta | Nb–Nb | Nb–Ru | Nb–Ta | Ru–Ru | Ru–Ta | Ta–Ta |
| --- | --- | --- | --- | --- | --- | --- | --- | --- | --- | --- | --- | --- | --- | --- | --- |
| 1.55 | 0 | 0 | 0.02 | 0.26 | 0 | 0 | 0 | 0 | 0 | 0 | 0 | 0 | 0 | 0 | 0 |
| 1.65 | 0 | 0 | 1.24 | 5.25 | 0.59 | 0 | 0 | 0 | 0 | 0 | 0 | 0 | 0 | 0 | 0 |
| 1.75 | 0 | 0 | 8.23 | 12.10 | 6.21 | 0 | 0 | 0 | 0 | 0 | 0 | 0 | 0 | 0 | 0 |
| 1.85 | 0 | 0 | 10.17 | 8.10 | 10.70 | 0 | 0 | 0 | 0 | 0 | 0 | 0 | 0 | 0 | 0 |
| 1.95 | 0 | 0 | 7.67 | 4.52 | 9.52 | 0 | 0 | 0 | 0 | 0 | 0 | 0 | 0 | 0 | 0 |
| 2.05 | 0.01 | 0.01 | 4.78 | 2.54 | 5.99 | 0 | 0 | 0 | 0 | 0 | 0 | 0 | 0 | 0 | 0 |
| 2.15 | 0.03 | 0.11 | 2.69 | 1.24 | 3.19 | 0 | 0 | 0 | 0 | 0 | 0 | 0 | 0.06 | 0 | 0 |
| 2.25 | 0.13 | 0.44 | 1.37 | 0.59 | 1.53 | 0 | 0 | 0 | 0 | 0 | 0 | 0 | 0.05 | 0 | 0 |
| 2.35 | 0.35 | 0.98 | 0.77 | 0.31 | 0.76 | 0 | 0 | 0 | 0 | 0 | 0 | 0 | 0.49 | 0 | 0 |
| 2.45 | 0.78 | 1.52 | 0.48 | 0.18 | 0.46 | 0 | 0 | 0 | 0 | 0 | 0.01 | 0 | 0.98 | 0 | 0 |
| 2.55 | 1.24 | 1.92 | 0.31 | 0.11 | 0.27 | 0.01 | 0 | 0 | 0 | 0 | 0.02 | 0 | 1.00 | 0.01 | 0 |
| 2.65 | 1.72 | 2.05 | 0.24 | 0.11 | 0.19 | 0.02 | 0 | 0.01 | 0 | 0 | 0.10 | 0 | 1.30 | 0.07 | 0 |
| 2.75 | 2.17 | 1.95 | 0.19 | 0.14 | 0.19 | 0.06 | 0 | 0.05 | 0.01 | 0.02 | 0.25 | 0.04 | 1.35 | 0.20 | 0.14 |
| 2.85 | 2.53 | 1.81 | 0.21 | 0.13 | 0.17 | 0.14 | 0.03 | 0.13 | 0.02 | 0.22 | 0.43 | 0.20 | 1.29 | 0.32 | 0.38 |
| 2.95 | 2.53 | 1.60 | 0.21 | 0.18 | 0.19 | 0.19 | 0.10 | 0.30 | 0.05 | 0.37 | 0.80 | 0.82 | 1.61 | 0.64 | 1.09 |
| 3.05 | 2.22 | 1.43 | 0.24 | 0.23 | 0.18 | 0.28 | 0.28 | 0.50 | 0.17 | 1.15 | 1.14 | 2.18 | 1.86 | 0.97 | 2.67 |
| 3.15 | 1.78 | 1.27 | 0.24 | 0.27 | 0.23 | 0.37 | 0.44 | 1.02 | 0.40 | 1.55 | 1.40 | 3.12 | 1.33 | 1.17 | 3.63 |
| 3.25 | 1.39 | 1.17 | 0.30 | 0.31 | 0.29 | 0.50 | 0.87 | 1.22 | 0.65 | 1.95 | 1.24 | 3.11 | 1.14 | 1.04 | 3.95 |
| 3.35 | 1.08 | 1.04 | 0.35 | 0.36 | 0.33 | 0.59 | 1.31 | 1.56 | 1.15 | 2.18 | 1.43 | 2.95 | 1.02 | 0.71 | 3.70 |
| 3.45 | 0.88 | 0.98 | 0.44 | 0.47 | 0.41 | 0.75 | 1.79 | 1.90 | 1.53 | 2.13 | 1.21 | 2.88 | 0.79 | 0.72 | 3.73 |
| 3.55 | 0.78 | 0.89 | 0.51 | 0.50 | 0.51 | 0.89 | 1.98 | 2.13 | 1.77 | 2.46 | 1.24 | 3.00 | 0.63 | 0.94 | 3.39 |
| 3.65 | 0.73 | 0.88 | 0.59 | 0.58 | 0.62 | 0.95 | 2.21 | 2.23 | 2.10 | 2.00 | 1.23 | 3.25 | 0.71 | 0.86 | 3.64 |
| 3.75 | 0.75 | 0.85 | 0.70 | 0.63 | 0.76 | 1.00 | 2.29 | 2.31 | 2.13 | 1.84 | 0.95 | 3.11 | 0.70 | 0.81 | 3.54 |
| 3.85 | 0.76 | 0.83 | 0.77 | 0.73 | 0.88 | 1.13 | 2.38 | 2.23 | 2.23 | 1.65 | 0.86 | 2.41 | 0.40 | 0.68 | 2.61 |
| 3.95 | 0.77 | 0.83 | 0.91 | 0.77 | 1.03 | 1.18 | 2.39 | 2.18 | 2.26 | 1.25 | 0.65 | 1.89 | 0.33 | 0.47 | 1.80 |
| 4.05 | 0.76 | 0.81 | 1.00 | 0.91 | 1.16 | 1.21 | 2.16 | 2.12 | 2.14 | 0.93 | 0.49 | 1.17 | 0.32 | 0.40 | 1.04 |
| 4.15 | 0.74 | 0.83 | 1.10 | 0.91 | 1.29 | 1.18 | 2.03 | 1.98 | 1.93 | 0.57 | 0.43 | 0.78 | 0.41 | 0.28 | 0.59 |
| 4.25 | 0.73 | 0.88 | 1.22 | 1.00 | 1.41 | 1.27 | 1.94 | 1.85 | 1.82 | 0.51 | 0.41 | 0.58 | 0.47 | 0.29 | 0.45 |
| 4.35 | 0.72 | 0.90 | 1.29 | 1.01 | 1.49 | 1.26 | 1.62 | 1.64 | 1.57 | 0.32 | 0.41 | 0.52 | 0.71 | 0.29 | 0.37 |
| 4.45 | 0.74 | 0.95 | 1.34 | 1.01 | 1.50 | 1.17 | 1.39 | 1.50 | 1.45 | 0.32 | 0.36 | 0.36 | 0.68 | 0.28 | 0.41 |
| 4.55 | 0.77 | 0.98 | 1.36 | 1.03 | 1.50 | 1.23 | 1.32 | 1.26 | 1.27 | 0.28 | 0.40 | 0.46 | 0.64 | 0.26 | 0.29 |
| 4.65 | 0.79 | 1.01 | 1.33 | 1.00 | 1.46 | 1.20 | 1.13 | 1.15 | 1.05 | 0.40 | 0.36 | 0.42 | 0.74 | 0.30 | 0.35 |
| 4.75 | 0.84 | 1.07 | 1.23 | 0.95 | 1.33 | 1.14 | 1.00 | 1.06 | 1.03 | 0.34 | 0.45 | 0.48 | 0.83 | 0.41 | 0.44 |
| 4.85 | 0.89 | 1.14 | 1.16 | 0.95 | 1.23 | 1.13 | 0.90 | 0.91 | 0.92 | 0.52 | 0.50 | 0.51 | 0.71 | 0.42 | 0.48 |
| 4.95 | 0.95 | 1.16 | 1.10 | 0.90 | 1.09 | 1.13 | 0.80 | 0.83 | 0.84 | 0.42 | 0.56 | 0.55 | 0.78 | 0.43 | 0.49 |
| 5.05 | 1.01 | 1.23 | 1.02 | 0.91 | 1.02 | 1.07 | 0.78 | 0.82 | 0.81 | 0.39 | 0.59 | 0.61 | 0.94 | 0.58 | 0.53 |
| 5.15 | 1.06 | 1.23 | 0.96 | 0.91 | 0.93 | 1.03 | 0.70 | 0.80 | 0.80 | 0.63 | 0.74 | 0.69 | 0.77 | 0.58 | 0.57 |
| 5.25 | 1.10 | 1.22 | 0.89 | 0.89 | 0.86 | 0.96 | 0.69 | 0.75 | 0.73 | 0.55 | 0.70 | 0.75 | 0.93 | 0.61 | 0.75 |
| 5.35 | 1.13 | 1.22 | 0.89 | 0.89 | 0.85 | 0.94 | 0.69 | 0.76 | 0.70 | 0.75 | 0.79 | 0.80 | 1.01 | 0.66 | 0.78 |
| 5.45 | 1.14 | 1.18 | 0.91 | 0.92 | 0.83 | 0.94 | 0.67 | 0.75 | 0.73 | 0.73 | 0.86 | 0.79 | 0.91 | 0.74 | 0.85 |
| 5.55 | 1.14 | 1.14 | 0.90 | 0.91 | 0.84 | 0.89 | 0.72 | 0.73 | 0.69 | 0.88 | 0.99 | 0.95 | 1.19 | 0.76 | 1.00 |
| 5.65 | 1.13 | 1.10 | 0.88 | 0.93 | 0.82 | 0.89 | 0.71 | 0.75 | 0.73 | 0.79 | 0.98 | 1.00 | 1.17 | 0.81 | 1.01 |
| 5.75 | 1.10 | 1.05 | 0.90 | 0.97 | 0.85 | 0.87 | 0.70 | 0.71 | 0.73 | 1.05 | 1.06 | 1.02 | 1.13 | 0.81 | 1.06 |
| 5.85 | 1.07 | 1.01 | 0.93 | 0.95 | 0.86 | 0.88 | 0.79 | 0.73 | 0.81 | 1.06 | 1.08 | 1.13 | 1.23 | 0.94 | 1.25 |
| 5.95 | 1.04 | 0.98 | 0.93 | 0.99 | 0.89 | 0.88 | 0.80 | 0.80 | 0.83 | 1.08 | 1.16 | 1.20 | 1.28 | 1.04 | 1.15 |

At 1930 K:

| r (Å) | O–O | O–K | O–Nb | O–Ru | O–Ta | K–K | K–Nb | K–Ru | K–Ta | Nb–Nb | Nb–Ru | Nb–Ta | Ru–Ru | Ru–Ta | Ta–Ta |
| --- | --- | --- | --- | --- | --- | --- | --- | --- | --- | --- | --- | --- | --- | --- | --- |
| 1.55 | 0 | 0 | 0.06 | 0.39 | 0 | 0 | 0 | 0 | 0 | 0 | 0 | 0 | 0 | 0 | 0 |
| 1.65 | 0 | 0 | 1.71 | 6.82 | 0.96 | 0 | 0 | 0 | 0 | 0 | 0 | 0 | 0 | 0 | 0 |
| 1.75 | 0 | 0 | 8.93 | 13.30 | 7.45 | 0 | 0 | 0 | 0 | 0 | 0 | 0 | 0 | 0 | 0 |
| 1.85 | 0 | 0 | 10.65 | 8.28 | 11.50 | 0 | 0 | 0 | 0 | 0 | 0 | 0 | 0 | 0 | 0 |
| 1.95 | 0 | 0 | 8.10 | 3.76 | 9.60 | 0 | 0 | 0 | 0 | 0 | 0 | 0 | 0 | 0 | 0 |
| 2.05 | 0 | 0.03 | 5.16 | 1.96 | 5.67 | 0 | 0 | 0 | 0 | 0 | 0 | 0 | 0 | 0 | 0 |
| 2.15 | 0.04 | 0.16 | 2.66 | 1.04 | 3.05 | 0 | 0 | 0 | 0 | 0 | 0 | 0 | 0.03 | 0 | 0 |
| 2.25 | 0.11 | 0.52 | 1.42 | 0.51 | 1.45 | 0 | 0 | 0 | 0 | 0 | 0 | 0 | 0.12 | 0 | 0 |
| 2.35 | 0.35 | 1.04 | 0.79 | 0.26 | 0.75 | 0 | 0 | 0 | 0 | 0 | 0 | 0 | 0.24 | 0 | 0 |
| 2.45 | 0.70 | 1.58 | 0.45 | 0.18 | 0.46 | 0.01 | 0 | 0 | 0 | 0 | 0 | 0 | 0.64 | 0.01 | 0 |
| 2.55 | 1.18 | 1.86 | 0.28 | 0.12 | 0.27 | 0 | 0 | 0 | 0 | 0 | 0.03 | 0 | 1.06 | 0.04 | 0 |
| 2.65 | 1.67 | 1.98 | 0.26 | 0.11 | 0.21 | 0.03 | 0 | 0.01 | 0 | 0 | 0.13 | 0 | 0.96 | 0.19 | 0 |
| 2.75 | 2.17 | 1.93 | 0.21 | 0.11 | 0.17 | 0.06 | 0.01 | 0.03 | 0.01 | 0 | 0.18 | 0.06 | 0.80 | 0.17 | 0.06 |
| 2.85 | 2.46 | 1.73 | 0.20 | 0.14 | 0.18 | 0.14 | 0.06 | 0.17 | 0.04 | 0.29 | 0.37 | 0.30 | 0.77 | 0.43 | 0.40 |
| 2.95 | 2.50 | 1.60 | 0.21 | 0.16 | 0.19 | 0.20 | 0.13 | 0.32 | 0.10 | 0.68 | 0.60 | 1.07 | 1.00 | 0.65 | 1.03 |
| 3.05 | 2.31 | 1.47 | 0.22 | 0.23 | 0.19 | 0.23 | 0.26 | 0.61 | 0.22 | 1.33 | 0.97 | 1.82 | 0.83 | 1.18 | 2.04 |
| 3.15 | 1.93 | 1.27 | 0.26 | 0.25 | 0.22 | 0.41 | 0.50 | 0.98 | 0.44 | 2.02 | 1.10 | 2.72 | 0.80 | 1.11 | 3.06 |
| 3.25 | 1.49 | 1.14 | 0.28 | 0.32 | 0.28 | 0.50 | 0.89 | 1.31 | 0.86 | 2.16 | 1.22 | 3.06 | 0.83 | 1.17 | 3.29 |
| 3.35 | 1.13 | 1.07 | 0.36 | 0.34 | 0.36 | 0.60 | 1.30 | 1.62 | 1.27 | 2.24 | 1.11 | 2.62 | 0.84 | 0.99 | 3.10 |
| 3.45 | 0.90 | 0.97 | 0.42 | 0.42 | 0.40 | 0.71 | 1.62 | 1.83 | 1.49 | 2.53 | 0.96 | 3.09 | 0.78 | 1.03 | 2.85 |
| 3.55 | 0.78 | 0.94 | 0.50 | 0.49 | 0.51 | 0.79 | 1.90 | 1.98 | 1.84 | 2.31 | 0.85 | 3.33 | 0.57 | 0.94 | 3.13 |
| 3.65 | 0.75 | 0.91 | 0.59 | 0.53 | 0.63 | 0.82 | 2.05 | 2.26 | 2.12 | 2.81 | 0.86 | 3.38 | 0.59 | 0.97 | 3.38 |
| 3.75 | 0.73 | 0.86 | 0.70 | 0.60 | 0.75 | 0.97 | 2.29 | 2.21 | 2.21 | 2.54 | 0.79 | 3.48 | 0.53 | 0.83 | 3.34 |
| 3.85 | 0.74 | 0.89 | 0.78 | 0.70 | 0.85 | 0.95 | 2.13 | 2.22 | 2.22 | 2.19 | 0.67 | 2.56 | 0.56 | 0.67 | 2.65 |
| 3.95 | 0.74 | 0.86 | 0.92 | 0.75 | 1.00 | 1.11 | 2.31 | 2.08 | 2.18 | 1.63 | 0.54 | 1.78 | 0.46 | 0.45 | 2.01 |
| 4.05 | 0.75 | 0.87 | 1.02 | 0.85 | 1.14 | 1.12 | 2.08 | 2.10 | 2.15 | 1.00 | 0.41 | 1.08 | 0.43 | 0.35 | 1.05 |
| 4.15 | 0.73 | 0.85 | 1.15 | 0.87 | 1.27 | 1.14 | 2.09 | 2.02 | 1.98 | 0.62 | 0.32 | 0.71 | 0.46 | 0.35 | 0.87 |
| 4.25 | 0.73 | 0.89 | 1.22 | 0.88 | 1.29 | 1.17 | 1.94 | 1.79 | 1.84 | 0.41 | 0.33 | 0.55 | 0.47 | 0.31 | 0.50 |
| 4.35 | 0.73 | 0.90 | 1.30 | 0.94 | 1.42 | 1.22 | 1.63 | 1.61 | 1.65 | 0.46 | 0.29 | 0.45 | 0.58 | 0.36 | 0.40 |
| 4.45 | 0.74 | 0.93 | 1.38 | 1.00 | 1.45 | 1.20 | 1.52 | 1.45 | 1.47 | 0.35 | 0.35 | 0.45 | 0.53 | 0.37 | 0.43 |
| 4.55 | 0.77 | 0.97 | 1.36 | 0.98 | 1.43 | 1.19 | 1.29 | 1.37 | 1.26 | 0.36 | 0.35 | 0.44 | 0.71 | 0.39 | 0.47 |
| 4.65 | 0.81 | 1.04 | 1.33 | 0.98 | 1.43 | 1.22 | 1.21 | 1.19 | 1.15 | 0.49 | 0.38 | 0.46 | 0.64 | 0.36 | 0.46 |
| 4.75 | 0.84 | 1.08 | 1.30 | 0.93 | 1.35 | 1.18 | 1.09 | 1.10 | 1.01 | 0.46 | 0.47 | 0.45 | 0.69 | 0.49 | 0.39 |
| 4.85 | 0.90 | 1.13 | 1.22 | 0.93 | 1.24 | 1.16 | 0.96 | 0.98 | 0.95 | 0.55 | 0.54 | 0.51 | 0.80 | 0.48 | 0.46 |
| 4.95 | 0.96 | 1.18 | 1.13 | 0.91 | 1.17 | 1.06 | 0.86 | 0.94 | 0.85 | 0.50 | 0.59 | 0.53 | 0.95 | 0.56 | 0.50 |
| 5.05 | 0.98 | 1.22 | 1.02 | 0.92 | 1.03 | 1.07 | 0.83 | 0.88 | 0.81 | 0.52 | 0.54 | 0.58 | 0.92 | 0.57 | 0.55 |
| 5.15 | 1.04 | 1.21 | 0.95 | 0.86 | 0.96 | 1.02 | 0.83 | 0.82 | 0.76 | 0.77 | 0.62 | 0.68 | 0.94 | 0.59 | 0.68 |
| 5.25 | 1.08 | 1.22 | 0.92 | 0.91 | 0.92 | 1.04 | 0.73 | 0.77 | 0.69 | 0.62 | 0.76 | 0.67 | 1.06 | 0.69 | 0.66 |
| 5.35 | 1.11 | 1.21 | 0.89 | 0.90 | 0.86 | 1.01 | 0.80 | 0.79 | 0.74 | 0.69 | 0.76 | 0.78 | 1.12 | 0.76 | 0.71 |
| 5.45 | 1.13 | 1.19 | 0.87 | 0.94 | 0.83 | 0.91 | 0.77 | 0.75 | 0.74 | 0.75 | 0.77 | 0.76 | 1.04 | 0.74 | 0.83 |
| 5.55 | 1.13 | 1.14 | 0.90 | 0.92 | 0.87 | 0.90 | 0.74 | 0.73 | 0.75 | 0.88 | 0.88 | 0.92 | 1.05 | 0.82 | 0.90 |
| 5.65 | 1.12 | 1.10 | 0.87 | 0.94 | 0.85 | 0.95 | 0.78 | 0.74 | 0.74 | 1.06 | 0.95 | 0.92 | 1.22 | 0.84 | 1.01 |
| 5.75 | 1.10 | 1.06 | 0.89 | 0.96 | 0.87 | 0.92 | 0.83 | 0.76 | 0.80 | 1.04 | 1.02 | 1.08 | 1.20 | 0.97 | 1.17 |
| 5.85 | 1.07 | 1.01 | 0.89 | 0.97 | 0.86 | 0.90 | 0.78 | 0.80 | 0.81 | 1.13 | 0.97 | 1.03 | 1.28 | 0.91 | 1.06 |
| 5.95 | 1.06 | 0.99 | 0.92 | 0.99 | 0.91 | 0.91 | 0.82 | 0.74 | 0.83 | 1.05 | 1.07 | 1.15 | 1.28 | 0.99 | 1.23 |

At 2170 K:

| r (Å) | O–O | O–K | O–Nb | O–Ru | O–Ta | K–K | K–Nb | K–Ru | K–Ta | Nb–Nb | Nb–Ru | Nb–Ta | Ru–Ru | Ru–Ta | Ta–Ta |
| --- | --- | --- | --- | --- | --- | --- | --- | --- | --- | --- | --- | --- | --- | --- | --- |
| 1.55 | 0 | 0 | 0.04 | 0.60 | 0.02 | 0 | 0 | 0 | 0 | 0 | 0 | 0 | 0 | 0 | 0 |
| 1.65 | 0 | 0 | 2.23 | 8.12 | 1.29 | 0 | 0 | 0 | 0 | 0 | 0 | 0 | 0 | 0 | 0 |
| 1.75 | 0 | 0 | 9.98 | 14.04 | 8.50 | 0 | 0 | 0 | 0 | 0 | 0 | 0 | 0 | 0 | 0 |
| 1.85 | 0 | 0 | 11.27 | 8.67 | 12.57 | 0 | 0 | 0 | 0 | 0 | 0 | 0 | 0 | 0 | 0 |
| 1.95 | 0 | 0 | 8.39 | 3.79 | 10.11 | 0 | 0 | 0 | 0 | 0 | 0 | 0 | 0 | 0 | 0 |
| 2.05 | 0.01 | 0.05 | 5.32 | 1.86 | 5.74 | 0 | 0 | 0 | 0 | 0 | 0 | 0 | 0 | 0 | 0 |
| 2.15 | 0.04 | 0.20 | 2.81 | 0.87 | 2.77 | 0 | 0 | 0 | 0 | 0 | 0 | 0 | 0.03 | 0 | 0 |
| 2.25 | 0.14 | 0.58 | 1.50 | 0.43 | 1.49 | 0 | 0 | 0 | 0 | 0 | 0 | 0 | 0.09 | 0 | 0 |
| 2.35 | 0.34 | 1.12 | 0.77 | 0.28 | 0.84 | 0 | 0 | 0 | 0 | 0 | 0.01 | 0 | 0.61 | 0 | 0 |
| 2.45 | 0.72 | 1.62 | 0.50 | 0.17 | 0.48 | 0.01 | 0 | 0 | 0 | 0 | 0 | 0 | 0.89 | 0 | 0 |
| 2.55 | 1.13 | 1.91 | 0.35 | 0.15 | 0.31 | 0.01 | 0.01 | 0 | 0 | 0 | 0.06 | 0 | 0.96 | 0 | 0 |
| 2.65 | 1.68 | 1.99 | 0.25 | 0.13 | 0.23 | 0.05 | 0 | 0.02 | 0 | 0 | 0.05 | 0.01 | 0.92 | 0.06 | 0 |
| 2.75 | 2.18 | 1.86 | 0.22 | 0.15 | 0.19 | 0.05 | 0.01 | 0.08 | 0.01 | 0 | 0.17 | 0.08 | 0.96 | 0.22 | 0.15 |
| 2.85 | 2.52 | 1.76 | 0.24 | 0.15 | 0.17 | 0.11 | 0.05 | 0.17 | 0.05 | 0.29 | 0.28 | 0.27 | 1.05 | 0.42 | 0.39 |
| 2.95 | 2.62 | 1.61 | 0.22 | 0.20 | 0.20 | 0.22 | 0.13 | 0.37 | 0.16 | 0.52 | 0.70 | 1.07 | 0.94 | 0.43 | 1.29 |
| 3.05 | 2.35 | 1.43 | 0.25 | 0.24 | 0.20 | 0.27 | 0.29 | 0.70 | 0.32 | 1.69 | 0.67 | 1.97 | 0.90 | 0.81 | 2.67 |
| 3.15 | 2.02 | 1.28 | 0.26 | 0.29 | 0.24 | 0.31 | 0.64 | 0.97 | 0.54 | 2.03 | 0.88 | 2.35 | 1.01 | 0.87 | 3.10 |
| 3.25 | 1.61 | 1.21 | 0.29 | 0.33 | 0.29 | 0.40 | 0.94 | 1.30 | 0.91 | 2.33 | 0.98 | 2.82 | 0.87 | 0.89 | 3.27 |
| 3.35 | 1.25 | 1.08 | 0.36 | 0.40 | 0.36 | 0.52 | 1.33 | 1.56 | 1.27 | 2.93 | 0.96 | 2.83 | 0.88 | 0.85 | 3.20 |
| 3.45 | 1.00 | 1.02 | 0.43 | 0.42 | 0.43 | 0.66 | 1.60 | 1.77 | 1.55 | 3.22 | 1.01 | 3.08 | 0.83 | 0.79 | 2.97 |
| 3.55 | 0.82 | 0.95 | 0.49 | 0.49 | 0.51 | 0.73 | 2.03 | 1.95 | 1.86 | 2.98 | 0.84 | 3.33 | 0.79 | 0.83 | 3.17 |
| 3.65 | 0.75 | 0.95 | 0.60 | 0.56 | 0.65 | 0.87 | 2.13 | 2.00 | 2.23 | 2.80 | 0.98 | 3.48 | 0.67 | 0.83 | 3.81 |
| 3.75 | 0.74 | 0.88 | 0.74 | 0.59 | 0.74 | 0.96 | 2.28 | 2.03 | 2.38 | 3.14 | 0.76 | 3.20 | 0.54 | 0.73 | 3.38 |
| 3.85 | 0.72 | 0.89 | 0.81 | 0.65 | 0.84 | 0.98 | 2.31 | 2.11 | 2.30 | 2.46 | 0.64 | 2.72 | 0.65 | 0.62 | 2.81 |
| 3.95 | 0.75 | 0.86 | 0.92 | 0.69 | 0.98 | 1.05 | 2.12 | 2.13 | 2.20 | 1.84 | 0.43 | 1.88 | 0.49 | 0.50 | 1.82 |
| 4.05 | 0.74 | 0.90 | 1.06 | 0.75 | 1.11 | 1.05 | 2.15 | 2.06 | 2.20 | 1.09 | 0.40 | 1.11 | 0.48 | 0.34 | 0.98 |
| 4.15 | 0.72 | 0.89 | 1.14 | 0.85 | 1.21 | 1.13 | 2.02 | 1.95 | 2.04 | 0.72 | 0.38 | 0.75 | 0.58 | 0.39 | 0.65 |
| 4.25 | 0.72 | 0.92 | 1.24 | 0.87 | 1.34 | 1.16 | 1.86 | 1.83 | 1.98 | 0.63 | 0.32 | 0.60 | 0.68 | 0.31 | 0.54 |
| 4.35 | 0.74 | 0.96 | 1.30 | 0.89 | 1.37 | 1.12 | 1.68 | 1.70 | 1.69 | 0.50 | 0.36 | 0.40 | 0.50 | 0.30 | 0.44 |
| 4.45 | 0.75 | 0.97 | 1.36 | 0.88 | 1.46 | 1.17 | 1.41 | 1.39 | 1.58 | 0.40 | 0.39 | 0.44 | 0.55 | 0.36 | 0.39 |
| 4.55 | 0.78 | 1.00 | 1.41 | 0.96 | 1.43 | 1.19 | 1.33 | 1.30 | 1.47 | 0.51 | 0.36 | 0.42 | 0.62 | 0.34 | 0.42 |
| 4.65 | 0.81 | 1.05 | 1.37 | 0.90 | 1.46 | 1.16 | 1.13 | 1.20 | 1.23 | 0.59 | 0.50 | 0.34 | 0.78 | 0.32 | 0.37 |
| 4.75 | 0.85 | 1.09 | 1.29 | 0.92 | 1.35 | 1.07 | 1.11 | 1.07 | 1.12 | 0.51 | 0.42 | 0.44 | 0.66 | 0.45 | 0.44 |
| 4.85 | 0.89 | 1.12 | 1.28 | 0.86 | 1.29 | 1.14 | 1.03 | 1.03 | 1.02 | 0.56 | 0.52 | 0.49 | 0.81 | 0.46 | 0.52 |
| 4.95 | 0.92 | 1.19 | 1.18 | 0.88 | 1.17 | 1.08 | 0.94 | 0.90 | 0.92 | 0.62 | 0.61 | 0.53 | 0.71 | 0.51 | 0.61 |
| 5.05 | 0.98 | 1.20 | 1.08 | 0.92 | 1.07 | 1.05 | 0.84 | 0.93 | 0.94 | 0.62 | 0.52 | 0.56 | 0.95 | 0.50 | 0.56 |
| 5.15 | 1.02 | 1.23 | 1.02 | 0.87 | 0.98 | 1.02 | 0.80 | 0.82 | 0.79 | 0.73 | 0.63 | 0.67 | 0.88 | 0.59 | 0.74 |
| 5.25 | 1.06 | 1.25 | 0.97 | 0.89 | 0.92 | 1.00 | 0.73 | 0.81 | 0.79 | 0.70 | 0.69 | 0.69 | 0.88 | 0.69 | 0.74 |
| 5.35 | 1.08 | 1.22 | 0.91 | 0.88 | 0.89 | 1.00 | 0.81 | 0.77 | 0.78 | 0.88 | 0.77 | 0.74 | 1.07 | 0.75 | 0.83 |
| 5.45 | 1.11 | 1.18 | 0.89 | 0.92 | 0.89 | 0.97 | 0.80 | 0.78 | 0.81 | 0.93 | 0.81 | 0.71 | 1.13 | 0.79 | 0.99 |
| 5.55 | 1.11 | 1.14 | 0.85 | 0.93 | 0.87 | 0.98 | 0.78 | 0.77 | 0.77 | 0.96 | 0.92 | 0.85 | 0.96 | 0.79 | 0.86 |
| 5.65 | 1.13 | 1.10 | 0.88 | 0.94 | 0.83 | 0.98 | 0.83 | 0.81 | 0.74 | 1.13 | 0.89 | 0.86 | 1.06 | 0.90 | 1.00 |
| 5.75 | 1.13 | 1.09 | 0.84 | 0.92 | 0.85 | 0.95 | 0.81 | 0.80 | 0.79 | 0.99 | 0.94 | 0.96 | 1.10 | 0.91 | 1.16 |
| 5.85 | 1.09 | 1.02 | 0.91 | 0.96 | 0.87 | 0.94 | 0.82 | 0.74 | 0.85 | 1.14 | 0.97 | 1.07 | 1.17 | 0.96 | 1.00 |
| 5.95 | 1.07 | 0.99 | 0.91 | 0.98 | 0.90 | 0.95 | 0.84 | 0.78 | 0.84 | 1.30 | 0.91 | 1.02 | 1.06 | 1.05 | 1.15 |

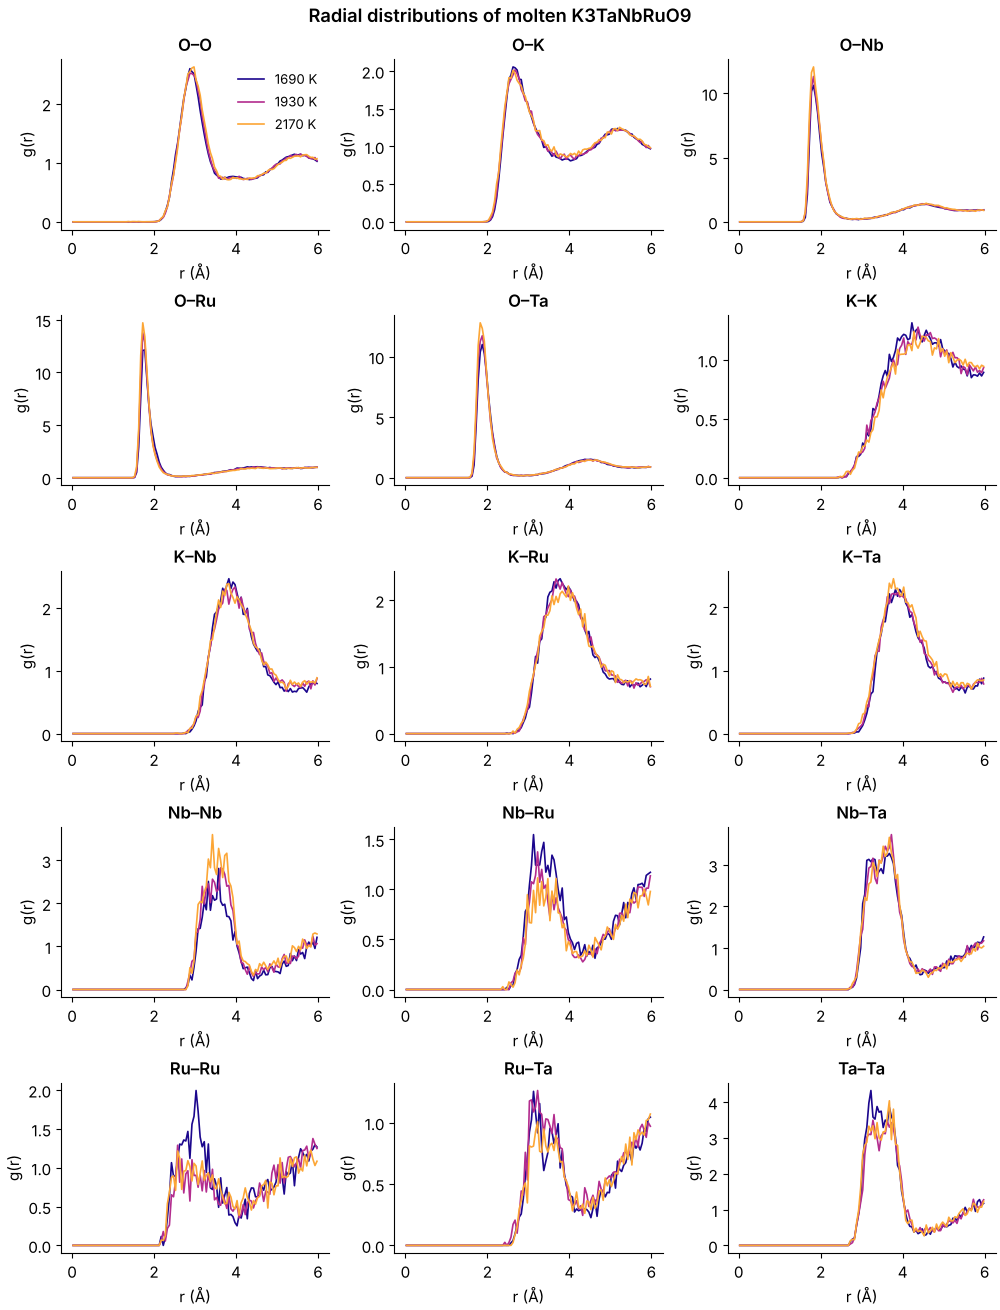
The radial distribution of each pair of elements in molten K3TaNbRuO9, at 1690, 1930 and 2170 K.

The number of neighbours is the integral of 4πr²ρ g(r) out to the minimum after the first peak, on the finer steps. A peak under 0.8 doesn't count, and a pair is left out unless g(r), smoothed, then falls to under 1 and under 0.6 of the peak within the range gathered.

| T (K) | Pair | Peak (Å) | Height | Minimum (Å) | Of the second round the first | Of the first round the second |
| --- | --- | --- | --- | --- | --- | --- |
| 1690 | O–O | 2.88 | 2.6 | 4.35 | 8.61 | 8.61 |
| 1930 | O–O | 2.88 | 2.5 | 4.25 | 7.58 | 7.58 |
| 2170 | O–O | 2.98 | 2.6 | 4.20 | 6.93 | 6.93 |
| 1690 | O–K | 2.62 | 2.1 | 4.05 | 2.38 | 7.13 |
| 1930 | O–K | 2.68 | 2.0 | 4.15 | 2.37 | 7.11 |
| 2170 | O–K | 2.62 | 2.0 | 3.95 | 1.94 | 5.82 |
| 1690 | O–Nb | 1.83 | 10.6 | 2.85 | 0.53 | 4.80 |
| 1930 | O–Nb | 1.83 | 11.3 | 2.85 | 0.52 | 4.68 |
| 2170 | O–Nb | 1.83 | 12.1 | 2.75 | 0.50 | 4.53 |
| 1690 | O–Ru | 1.78 | 12.1 | 2.60 | 0.44 | 3.96 |
| 1930 | O–Ru | 1.73 | 13.8 | 2.70 | 0.42 | 3.74 |
| 2170 | O–Ru | 1.73 | 14.7 | 2.65 | 0.40 | 3.59 |
| 1690 | O–Ta | 1.88 | 11.0 | 2.90 | 0.57 | 5.09 |
| 1930 | O–Ta | 1.88 | 11.7 | 2.80 | 0.54 | 4.82 |
| 2170 | O–Ta | 1.83 | 12.8 | 2.85 | 0.52 | 4.71 |
| 1690 | K–Nb | 3.83 | 2.5 | 5.40 | 2.09 | 6.26 |
| 1930 | K–Nb | 3.98 | 2.3 | 5.55 | 2.07 | 6.22 |
| 2170 | K–Nb | 3.83 | 2.4 | 5.25 | 1.70 | 5.10 |
| 1690 | K–Ru | 3.78 | 2.3 | 5.80 | 2.51 | 7.54 |
| 1930 | K–Ru | 3.68 | 2.3 | 5.65 | 2.22 | 6.67 |
| 1690 | K–Ta | 3.93 | 2.3 | 5.55 | 2.13 | 6.39 |
| 1930 | K–Ta | 3.88 | 2.2 | 5.25 | 1.79 | 5.37 |
| 2170 | K–Ta | 3.78 | 2.5 | 5.70 | 2.07 | 6.21 |
| 1690 | Nb–Nb | 3.58 | 2.8 | 4.45 | 1.00 | 1.00 |
| 1930 | Nb–Nb | 3.62 | 2.8 | 4.50 | 1.11 | 1.11 |
| 2170 | Nb–Nb | 3.43 | 3.6 | 4.45 | 1.17 | 1.17 |
| 1690 | Nb–Ru | 3.38 | 1.5 | 4.55 | 0.70 | 0.70 |
| 1930 | Nb–Ru | 3.23 | 1.4 | 4.35 | 0.47 | 0.47 |
| 2170 | Nb–Ru | 3.23 | 1.1 | 4.30 | 0.40 | 0.40 |
| 1930 | Nb–Ta | 3.73 | 3.7 | 4.65 | 1.45 | 1.45 |
| 2170 | Nb–Ta | 3.68 | 3.7 | 4.65 | 1.32 | 1.32 |
| 1690 | Ru–Ru | 3.03 | 2.0 | 4.05 | 0.60 | 0.60 |
| 1930 | Ru–Ru | 2.58 | 1.3 | 4.15 | 0.45 | 0.45 |
| 2170 | Ru–Ru | 2.83 | 1.1 | 4.10 | 0.45 | 0.45 |
| 1690 | Ru–Ta | 3.12 | 1.3 | 4.50 | 0.51 | 0.51 |
| 1930 | Ru–Ta | 3.23 | 1.3 | 4.25 | 0.47 | 0.47 |
| 2170 | Ru–Ta | 3.23 | 1.0 | 4.35 | 0.38 | 0.38 |
| 1690 | Ta–Ta | 3.23 | 4.3 | 4.60 | 1.71 | 1.71 |

## Diffusion

The mean squared displacement of O, in Å²:

| Time (ps) | 1690 K | 1930 K | 2170 K |
| --- | --- | --- | --- |
| 0.1 | 0.62 | 0.74 | 0.86 |
| 0.2 | 1.25 | 1.58 | 1.88 |
| 0.3 | 1.85 | 2.41 | 2.88 |
| 0.4 | 2.38 | 3.16 | 3.81 |
| 0.7 | 3.65 | 5.06 | 6.23 |
| 1.2 | 5.31 | 7.55 | 9.56 |
| 1.9 | 7.26 | 10.41 | 13.66 |
| 3.1 | 10.15 | 14.79 | 19.93 |
| 5.0 | 14.18 | 21.07 | 29.00 |
| 7.5 | 19.01 | 29.04 | 40.06 |
| 10.0 | 23.63 | 36.65 | 50.52 |
| 12.5 | 27.86 | 43.72 | 60.26 |
| 15.0 | 31.68 | 51.13 | 70.76 |
| 17.5 | 35.91 | 58.11 | 81.09 |
| 20.0 | 39.75 | 65.56 | 93.06 |

The mean squared displacement of K, in Å²:

| Time (ps) | 1690 K | 1930 K | 2170 K |
| --- | --- | --- | --- |
| 0.1 | 0.79 | 0.92 | 1.03 |
| 0.2 | 1.85 | 2.24 | 2.60 |
| 0.3 | 2.66 | 3.34 | 3.97 |
| 0.4 | 3.36 | 4.33 | 5.23 |
| 0.7 | 5.25 | 7.16 | 8.83 |
| 1.2 | 8.15 | 11.65 | 14.56 |
| 1.9 | 12.23 | 17.71 | 22.37 |
| 3.1 | 19.04 | 27.83 | 35.86 |
| 5.0 | 29.86 | 43.87 | 57.15 |
| 7.5 | 44.24 | 64.30 | 84.62 |
| 10.0 | 57.46 | 85.48 | 112.86 |
| 12.5 | 70.81 | 105.80 | 138.28 |
| 15.0 | 84.18 | 127.43 | 164.67 |
| 17.5 | 97.21 | 147.74 | 190.31 |
| 20.0 | 109.29 | 170.53 | 220.20 |

The mean squared displacement of Nb, in Å²:

| Time (ps) | 1690 K | 1930 K | 2170 K |
| --- | --- | --- | --- |
| 0.1 | 0.20 | 0.24 | 0.26 |
| 0.2 | 0.47 | 0.58 | 0.65 |
| 0.3 | 0.73 | 0.93 | 1.07 |
| 0.4 | 0.97 | 1.27 | 1.49 |
| 0.7 | 1.59 | 2.18 | 2.66 |
| 1.2 | 2.43 | 3.47 | 4.44 |
| 1.9 | 3.56 | 5.05 | 6.81 |
| 3.1 | 5.26 | 7.46 | 10.47 |
| 5.0 | 7.80 | 11.02 | 16.20 |
| 7.5 | 10.95 | 15.78 | 23.57 |
| 10.0 | 13.68 | 20.11 | 30.91 |
| 12.5 | 16.21 | 24.51 | 37.96 |
| 15.0 | 18.06 | 28.96 | 45.55 |
| 17.5 | 20.22 | 34.35 | 53.23 |
| 20.0 | 22.08 | 40.08 | 62.55 |

The mean squared displacement of Ru, in Å²:

| Time (ps) | 1690 K | 1930 K | 2170 K |
| --- | --- | --- | --- |
| 0.1 | 0.25 | 0.29 | 0.33 |
| 0.2 | 0.68 | 0.85 | 1.01 |
| 0.3 | 1.17 | 1.53 | 1.87 |
| 0.4 | 1.65 | 2.24 | 2.80 |
| 0.7 | 2.85 | 4.18 | 5.56 |
| 1.2 | 4.43 | 6.85 | 9.74 |
| 1.9 | 6.38 | 10.27 | 15.14 |
| 3.1 | 9.51 | 15.76 | 23.87 |
| 5.0 | 14.01 | 24.72 | 36.74 |
| 7.5 | 19.70 | 35.69 | 52.68 |
| 10.0 | 25.36 | 45.82 | 67.49 |
| 12.5 | 29.92 | 56.43 | 80.12 |
| 15.0 | 34.24 | 66.62 | 94.90 |
| 17.5 | 39.71 | 75.51 | 109.67 |
| 20.0 | 43.98 | 83.63 | 126.09 |

The mean squared displacement of Ta, in Å²:

| Time (ps) | 1690 K | 1930 K | 2170 K |
| --- | --- | --- | --- |
| 0.1 | 0.14 | 0.16 | 0.18 |
| 0.2 | 0.35 | 0.43 | 0.50 |
| 0.3 | 0.58 | 0.72 | 0.86 |
| 0.4 | 0.79 | 1.01 | 1.23 |
| 0.7 | 1.33 | 1.82 | 2.31 |
| 1.2 | 2.07 | 2.98 | 3.95 |
| 1.9 | 2.95 | 4.41 | 6.09 |
| 3.1 | 4.28 | 6.69 | 9.24 |
| 5.0 | 6.32 | 9.78 | 13.48 |
| 7.5 | 8.54 | 13.90 | 18.59 |
| 10.0 | 10.45 | 17.79 | 23.19 |
| 12.5 | 12.11 | 21.08 | 27.77 |
| 15.0 | 13.64 | 24.92 | 32.40 |
| 17.5 | 15.03 | 27.78 | 37.48 |
| 20.0 | 16.39 | 30.78 | 42.46 |

D is a sixth of the slope between a tenth and four tenths of the run, with an error from resampling the atoms. The table has it in 10⁻⁵ cm²/s, which is a tenth of an Å²/ps.

| Element | 1690 K | 1930 K | 2170 K |
| --- | --- | --- | --- |
| O | 2.82 ± 0.13 | 4.91 ± 0.22 | 7.01 ± 0.34 |
| K | 8.83 ± 0.60 | 14.02 ± 1.01 | 17.91 ± 1.19 |
| Nb | 1.57 ± 0.18 | 3.17 ± 0.55 | 5.07 ± 0.61 |
| Ru | 3.31 ± 0.33 | 6.60 ± 0.76 | 9.75 ± 1.03 |
| Ta | 1.10 ± 0.16 | 2.33 ± 0.20 | 3.19 ± 0.32 |

## Ionic conductivity

If the ions moved independently with their nominal charges, σ would be Σ N q² D / (V kT), which is 16.02 S/cm when q is in e, D in Å²/ps, V in Å³ and kT in eV. At 1690 K that is 16.02 × (288 × 2² × 0.2823 + 96 × 1² × 0.8832 + 32 × 5² × 0.1566 + 32 × 5² × 0.3305 + 32 × 5² × 0.1104)/(10956 × 0.1456) = 8.92 S/cm. Ions that are bound in a complex move together and carry less. So the second value uses the growth of the squared total dipole, Σ q r, between 1 and 3 ps, in the place of 6 t Σ N q² D. Its error is from five blocks.

| T (K) | Independent (S/cm) | Dipole's growth over 6 t V (e²/Å ps) | Together (S/cm) |
| --- | --- | --- | --- |
| 1690 | 8.92 ± 0.36 | 2.02e-2 ± 4.85e-3 | 2.22 ± 0.53 |
| 1930 | 13.54 ± 0.66 | 2.86e-2 ± 6.30e-3 | 2.76 ± 0.61 |
| 2170 | 15.99 ± 0.71 | 3.56e-2 ± 6.36e-3 | 3.05 ± 0.55 |

## Viscosity

The viscosity is V/kT times the integral of a shear stress's correlation with itself. Five independent shear stresses were followed, each in two halves of the run, and the error is the standard error of those ten. The table has the integral in mPa s against its upper limit.

| Limit (ps) | 1690 K | 1930 K | 2170 K |
| --- | --- | --- | --- |
| 0.2 | 1.12 ± 0.08 | 0.82 ± 0.07 | 0.58 ± 0.04 |
| 0.4 | 1.53 ± 0.13 | 1.06 ± 0.10 | 0.61 ± 0.05 |
| 0.6 | 1.73 ± 0.18 | 1.22 ± 0.14 | 0.66 ± 0.05 |
| 0.8 | 1.95 ± 0.22 | 1.23 ± 0.15 | 0.70 ± 0.07 |
| 1.0 | 2.09 ± 0.26 | 1.25 ± 0.16 | 0.71 ± 0.08 |
| 1.2 | 2.28 ± 0.30 | 1.25 ± 0.18 | 0.76 ± 0.09 |
| 1.4 | 2.41 ± 0.35 | 1.22 ± 0.19 | 0.76 ± 0.10 |
| 1.6 | 2.55 ± 0.36 | 1.24 ± 0.22 | 0.78 ± 0.11 |
| 1.8 | 2.67 ± 0.41 | 1.25 ± 0.24 | 0.75 ± 0.10 |
| 2.0 | 2.74 ± 0.44 | 1.27 ± 0.25 | 0.73 ± 0.10 |
| 2.2 | 2.80 ± 0.47 | 1.34 ± 0.26 | 0.74 ± 0.10 |
| 2.4 | 2.84 ± 0.52 | 1.37 ± 0.29 | 0.70 ± 0.08 |
| 2.6 | 2.93 ± 0.55 | 1.36 ± 0.29 | 0.68 ± 0.07 |
| 2.8 | 3.01 ± 0.58 | 1.33 ± 0.31 | 0.70 ± 0.07 |
| 3.0 | 3.07 ± 0.60 | 1.25 ± 0.33 | 0.72 ± 0.07 |
| 3.2 | 3.14 ± 0.59 | 1.27 ± 0.33 | 0.74 ± 0.07 |
| 3.4 | 3.10 ± 0.64 | 1.30 ± 0.32 | 0.72 ± 0.06 |
| 3.6 | 2.99 ± 0.65 | 1.29 ± 0.32 | 0.69 ± 0.07 |
| 3.8 | 2.99 ± 0.68 | 1.31 ± 0.32 | 0.68 ± 0.09 |
| 4.0 | 2.92 ± 0.67 | 1.30 ± 0.32 | 0.65 ± 0.10 |

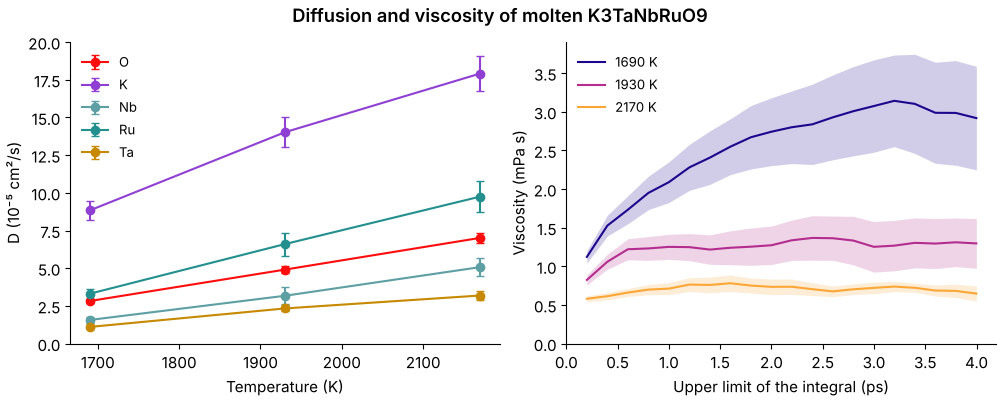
Each element's diffusion coefficient in molten K3TaNbRuO9 against temperature (left), and the Green–Kubo integral of its shear stress with its standard error (right). Its noise grows with the limit, so a viscosity is read from the first stretch that rises by under 15%, if there is one, and leaves out any later drift.

Noise grows with the limit, so the value taken is the mean over the first stretch, from 0.6, 1, 1.4 or 2 ps to twice that, in which the integral rises by under 15%. Half that stretch's change is added to its error in quadrature. Failing such a stretch the last is used, and gives only a lower limit if the rise is larger than the error. At 1690 K it is 2.96 ± 0.59 mPa s, from 2 to 4 ps. At 1930 K it is 1.24 ± 0.16 mPa s, from 0.6 to 1.2 ps. At 2170 K it is 0.75 ± 0.10 mPa s, from 1 to 2 ps.
